# Local structure and the atoms' vibrations: CuBPbBr7, polymorph S4

The nominal charges in CuBPbBr7 are Cu +2, B +3, Pb +2 and Br -1.

The phonons here are calculated in the learned interatomic potential that was used for the structure search.

Total scattering and X-ray absorption fine structure see distances between atoms, blurred by vibration. Neighbours tend to move together, so the blur is less than their separate motions would give. For two atoms joined by the unit vector d, the mean square relative displacement is σ² = d·U₁·d + d·U₂·d − 2⟨(d·u₁)(d·u₂)⟩, where U is an atom's own mean square displacement and the last term is summed over all the phonons with their phases.

## Polymorph S4

The phonons are the learned potential's, from a supercell of 1560 atoms and a mesh of 18×4×4 wave vectors. Distances are those of its static structure, with no thermal expansion.

### Near contacts

Each row is a set of contacts that symmetry makes equal, in the first shell of its two elements. Two elements are listed if their shortest distance is within 1.25 times the larger of their nearest-neighbour distances. A shell ends at the widest gap in their distances that begins within 1.35 times the shortest. σ² is in Å². The last column is the share of the two atoms' separate motion at 300 K that their moving together removes.

| Pair | Length (Å) | In the primitive cell | σ² at 20 K | σ² at 100 K | σ² at 200 K | σ² at 300 K | σ² at 450 K | σ² at 600 K | Correlation |
| --- | --- | --- | --- | --- | --- | --- | --- | --- | --- |
| B–Br | 1.885 | 1 | 0.0023 | 0.0023 | 0.0024 | 0.0026 | 0.0030 | 0.0035 | 97% |
| B–Br | 1.886 | 1 | 0.0023 | 0.0023 | 0.0024 | 0.0026 | 0.0030 | 0.0035 | 96% |
| B–Br | 1.887 | 1 | 0.0023 | 0.0023 | 0.0024 | 0.0026 | 0.0030 | 0.0035 | 97% |
| B–Br | 1.887 | 1 | 0.0023 | 0.0023 | 0.0024 | 0.0026 | 0.0030 | 0.0035 | 97% |
| B–Br | 1.887 | 1 | 0.0023 | 0.0023 | 0.0024 | 0.0026 | 0.0030 | 0.0035 | 97% |
| B–Br | 1.888 | 1 | 0.0023 | 0.0023 | 0.0024 | 0.0026 | 0.0030 | 0.0035 | 97% |
| B–Br | 1.897 | 1 | 0.0023 | 0.0024 | 0.0025 | 0.0026 | 0.0031 | 0.0036 | 98% |
| B–Br | 1.898 | 1 | 0.0024 | 0.0024 | 0.0025 | 0.0026 | 0.0031 | 0.0036 | 98% |
| B–Br | 1.898 | 1 | 0.0023 | 0.0024 | 0.0025 | 0.0026 | 0.0031 | 0.0036 | 97% |
| B–Br | 1.898 | 1 | 0.0024 | 0.0024 | 0.0025 | 0.0027 | 0.0031 | 0.0037 | 96% |
| B–Br | 1.898 | 1 | 0.0023 | 0.0024 | 0.0025 | 0.0026 | 0.0031 | 0.0036 | 96% |
| B–Br | 1.899 | 1 | 0.0024 | 0.0024 | 0.0025 | 0.0027 | 0.0032 | 0.0038 | 96% |
| B–Br | 1.899 | 1 | 0.0024 | 0.0024 | 0.0025 | 0.0027 | 0.0031 | 0.0037 | 97% |
| B–Br | 1.899 | 1 | 0.0024 | 0.0024 | 0.0025 | 0.0027 | 0.0031 | 0.0037 | 98% |
| B–Br | 1.900 | 1 | 0.0024 | 0.0024 | 0.0025 | 0.0027 | 0.0031 | 0.0037 | 96% |
| B–Br | 1.901 | 1 | 0.0024 | 0.0024 | 0.0025 | 0.0027 | 0.0032 | 0.0038 | 96% |
| B–Br | 1.901 | 1 | 0.0024 | 0.0024 | 0.0025 | 0.0027 | 0.0032 | 0.0038 | 97% |
| B–Br | 1.903 | 1 | 0.0024 | 0.0024 | 0.0025 | 0.0027 | 0.0032 | 0.0038 | 96% |
| Cu–Br | 2.395 | 1 | 0.0022 | 0.0025 | 0.0037 | 0.0051 | 0.0073 | 0.0096 | 87% |
| Cu–Br | 2.396 | 1 | 0.0022 | 0.0026 | 0.0037 | 0.0051 | 0.0074 | 0.0097 | 88% |
| Cu–Br | 2.396 | 1 | 0.0022 | 0.0026 | 0.0037 | 0.0051 | 0.0074 | 0.0097 | 88% |
| Cu–Br | 2.396 | 1 | 0.0022 | 0.0026 | 0.0038 | 0.0052 | 0.0075 | 0.0098 | 87% |
| Cu–Br | 2.397 | 1 | 0.0022 | 0.0026 | 0.0037 | 0.0052 | 0.0074 | 0.0098 | 87% |
| Cu–Br | 2.398 | 1 | 0.0022 | 0.0026 | 0.0038 | 0.0053 | 0.0076 | 0.0100 | 87% |
| Cu–Br | 2.398 | 1 | 0.0022 | 0.0026 | 0.0037 | 0.0052 | 0.0074 | 0.0098 | 87% |
| Cu–Br | 2.399 | 1 | 0.0022 | 0.0026 | 0.0038 | 0.0052 | 0.0075 | 0.0098 | 87% |
| Cu–Br | 2.399 | 1 | 0.0022 | 0.0026 | 0.0037 | 0.0052 | 0.0075 | 0.0098 | 87% |
| Cu–Br | 2.399 | 1 | 0.0022 | 0.0026 | 0.0038 | 0.0052 | 0.0076 | 0.0099 | 87% |
| Cu–Br | 2.399 | 1 | 0.0022 | 0.0026 | 0.0038 | 0.0052 | 0.0075 | 0.0099 | 88% |
| Cu–Br | 2.399 | 1 | 0.0022 | 0.0026 | 0.0038 | 0.0053 | 0.0076 | 0.0100 | 89% |
| Cu–Br | 2.401 | 1 | 0.0022 | 0.0026 | 0.0038 | 0.0053 | 0.0076 | 0.0100 | 87% |
| Cu–Br | 2.402 | 1 | 0.0022 | 0.0026 | 0.0038 | 0.0052 | 0.0075 | 0.0099 | 89% |
| Cu–Br | 2.402 | 1 | 0.0022 | 0.0026 | 0.0039 | 0.0054 | 0.0078 | 0.0102 | 89% |
| Cu–Br | 2.404 | 1 | 0.0023 | 0.0026 | 0.0039 | 0.0054 | 0.0077 | 0.0102 | 88% |
| Cu–Br | 2.404 | 1 | 0.0023 | 0.0026 | 0.0039 | 0.0054 | 0.0077 | 0.0102 | 89% |
| Cu–Br | 2.405 | 1 | 0.0023 | 0.0026 | 0.0039 | 0.0054 | 0.0077 | 0.0102 | 88% |
| Cu–Br | 2.409 | 1 | 0.0023 | 0.0027 | 0.0040 | 0.0056 | 0.0081 | 0.0107 | 88% |
| Cu–Br | 2.409 | 1 | 0.0023 | 0.0027 | 0.0040 | 0.0055 | 0.0080 | 0.0105 | 88% |
| Cu–Br | 2.410 | 1 | 0.0023 | 0.0028 | 0.0041 | 0.0057 | 0.0082 | 0.0108 | 88% |
| Cu–Br | 2.410 | 1 | 0.0023 | 0.0027 | 0.0040 | 0.0055 | 0.0079 | 0.0104 | 88% |
| Cu–Br | 2.415 | 1 | 0.0023 | 0.0027 | 0.0040 | 0.0056 | 0.0081 | 0.0107 | 88% |
| Cu–Br | 2.415 | 1 | 0.0023 | 0.0027 | 0.0041 | 0.0057 | 0.0082 | 0.0108 | 88% |
| Pb–Br | 2.842 | 1 | 0.0024 | 0.0037 | 0.0064 | 0.0093 | 0.0138 | 0.0183 | 86% |
| Pb–Br | 2.843 | 1 | 0.0024 | 0.0037 | 0.0064 | 0.0094 | 0.0138 | 0.0184 | 86% |
| Pb–Br | 2.844 | 1 | 0.0024 | 0.0037 | 0.0065 | 0.0094 | 0.0140 | 0.0185 | 87% |
| Pb–Br | 2.845 | 1 | 0.0024 | 0.0037 | 0.0065 | 0.0094 | 0.0140 | 0.0185 | 85% |
| Pb–Br | 2.846 | 1 | 0.0024 | 0.0038 | 0.0066 | 0.0096 | 0.0141 | 0.0188 | 86% |
| Pb–Br | 2.849 | 1 | 0.0024 | 0.0038 | 0.0066 | 0.0096 | 0.0142 | 0.0189 | 84% |
| Pb–Br | 2.850 | 1 | 0.0024 | 0.0038 | 0.0067 | 0.0097 | 0.0144 | 0.0191 | 86% |
| Pb–Br | 2.852 | 1 | 0.0024 | 0.0038 | 0.0067 | 0.0097 | 0.0144 | 0.0191 | 84% |
| Pb–Br | 2.852 | 1 | 0.0024 | 0.0038 | 0.0067 | 0.0098 | 0.0145 | 0.0192 | 85% |
| Pb–Br | 2.853 | 1 | 0.0024 | 0.0039 | 0.0067 | 0.0098 | 0.0145 | 0.0192 | 85% |
| Pb–Br | 2.854 | 1 | 0.0025 | 0.0039 | 0.0068 | 0.0099 | 0.0146 | 0.0194 | 84% |
| Pb–Br | 2.854 | 1 | 0.0025 | 0.0039 | 0.0068 | 0.0099 | 0.0146 | 0.0194 | 84% |
| Pb–Br | 2.894 | 1 | 0.0027 | 0.0044 | 0.0078 | 0.0115 | 0.0170 | 0.0226 | 80% |
| Pb–Br | 2.895 | 1 | 0.0027 | 0.0044 | 0.0078 | 0.0115 | 0.0170 | 0.0226 | 80% |
| Pb–Br | 2.896 | 1 | 0.0027 | 0.0045 | 0.0079 | 0.0116 | 0.0172 | 0.0228 | 81% |
| Pb–Br | 2.897 | 1 | 0.0027 | 0.0045 | 0.0081 | 0.0118 | 0.0175 | 0.0232 | 80% |
| Pb–Br | 2.899 | 1 | 0.0027 | 0.0045 | 0.0080 | 0.0117 | 0.0174 | 0.0231 | 81% |
| Pb–Br | 2.902 | 1 | 0.0028 | 0.0046 | 0.0083 | 0.0121 | 0.0180 | 0.0239 | 80% |
| Pb–Br | 3.176 | 1 | 0.0037 | 0.0077 | 0.0145 | 0.0214 | 0.0319 | 0.0425 | 68% |
| Pb–Br | 3.184 | 1 | 0.0038 | 0.0079 | 0.0148 | 0.0220 | 0.0327 | 0.0436 | 70% |
| Pb–Br | 3.184 | 1 | 0.0038 | 0.0079 | 0.0147 | 0.0218 | 0.0326 | 0.0433 | 66% |
| Pb–Br | 3.184 | 1 | 0.0038 | 0.0080 | 0.0149 | 0.0221 | 0.0330 | 0.0439 | 65% |
| Pb–Br | 3.185 | 1 | 0.0038 | 0.0081 | 0.0152 | 0.0225 | 0.0336 | 0.0446 | 66% |
| Pb–Br | 3.188 | 1 | 0.0038 | 0.0080 | 0.0150 | 0.0222 | 0.0331 | 0.0441 | 66% |
| Pb–Br | 3.190 | 1 | 0.0039 | 0.0082 | 0.0153 | 0.0226 | 0.0338 | 0.0449 | 68% |
| Pb–Br | 3.191 | 1 | 0.0038 | 0.0081 | 0.0152 | 0.0225 | 0.0335 | 0.0446 | 67% |
| Pb–Br | 3.191 | 1 | 0.0038 | 0.0080 | 0.0149 | 0.0221 | 0.0329 | 0.0438 | 70% |
| Pb–Br | 3.193 | 1 | 0.0039 | 0.0082 | 0.0154 | 0.0229 | 0.0341 | 0.0454 | 69% |
| Pb–Br | 3.195 | 1 | 0.0038 | 0.0081 | 0.0153 | 0.0226 | 0.0337 | 0.0448 | 71% |
| Pb–Br | 3.199 | 1 | 0.0039 | 0.0083 | 0.0155 | 0.0230 | 0.0343 | 0.0457 | 69% |
| Pb–Br | 3.489 | 1 | 0.0050 | 0.0138 | 0.0266 | 0.0396 | 0.0592 | 0.0788 | 37% |
| Pb–Br | 3.489 | 1 | 0.0050 | 0.0138 | 0.0267 | 0.0397 | 0.0594 | 0.0791 | 36% |
| Pb–Br | 3.495 | 1 | 0.0051 | 0.0140 | 0.0269 | 0.0401 | 0.0599 | 0.0798 | 36% |
| Pb–Br | 3.495 | 1 | 0.0051 | 0.0141 | 0.0272 | 0.0406 | 0.0606 | 0.0808 | 36% |
| Pb–Br | 3.530 | 1 | 0.0051 | 0.0144 | 0.0277 | 0.0413 | 0.0618 | 0.0823 | 34% |
| Pb–Br | 3.533 | 1 | 0.0051 | 0.0144 | 0.0278 | 0.0414 | 0.0619 | 0.0824 | 33% |
| Pb–Br | 3.566 | 1 | 0.0061 | 0.0187 | 0.0364 | 0.0543 | 0.0812 | 0.1082 | 37% |
| Pb–Br | 3.601 | 1 | 0.0065 | 0.0204 | 0.0398 | 0.0594 | 0.0889 | 0.1184 | 30% |
| Pb–Br | 3.686 | 1 | 0.0083 | 0.0293 | 0.0577 | 0.0862 | 0.1291 | 0.1721 | 15% |
| Pb–Br | 3.715 | 1 | 0.0068 | 0.0220 | 0.0431 | 0.0643 | 0.0963 | 0.1283 | 31% |
| Pb–Br | 3.716 | 1 | 0.0083 | 0.0298 | 0.0586 | 0.0877 | 0.1313 | 0.1750 | 15% |
| Pb–Br | 3.723 | 1 | 0.0066 | 0.0212 | 0.0415 | 0.0619 | 0.0926 | 0.1234 | 27% |

Where a shell is narrow, a measurement sees its thermal σ² and the static variance of its lengths added together. By kind, and split at any gap of over 0.2 Å, these are:

| Pair | Contacts in the primitive cell | Mean length (Å) | Static variance (Å²) | Thermal σ² at 20 K (Å²) | At 300 K | Range of lengths (Å) | Range of σ² at 300 K |
| --- | --- | --- | --- | --- | --- | --- | --- |
| B–Br | 18 | 1.895 | 0.0000 | 0.0023 | 0.0026 | 1.885 to 1.903 | 0.0026 to 0.0027 |
| Cu–Br | 24 | 2.402 | 0.0000 | 0.0022 | 0.0053 | 2.395 to 2.415 | 0.0051 to 0.0057 |
| Pb–Br from 2.84 Å | 18 | 2.865 | 0.0005 | 0.0025 | 0.0103 | 2.842 to 2.902 | 0.0093 to 0.0121 |
| Pb–Br from 3.18 Å | 12 | 3.188 | 0.0000 | 0.0038 | 0.0223 | 3.176 to 3.199 | 0.0214 to 0.0230 |
| Pb–Br from 3.49 Å | 12 | 3.587 | 0.0087 | 0.0061 | 0.0547 | 3.489 to 3.723 | 0.0396 to 0.0877 |

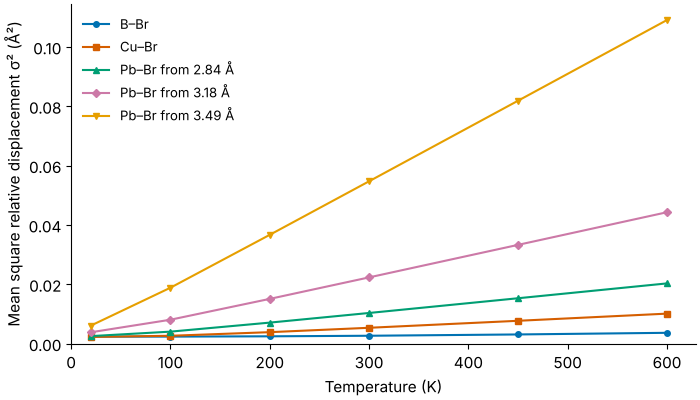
The mean σ² of each kind of near contact in S4. A stiff bond has a small value that rises slowly.

### Pair distribution

Every pair within 13.5 Å adds a Gaussian of variance σ² at its distance. With ρᵢⱼ(r) the pairs of two elements per Å and per atom, each counted from both of its atoms, ρ the atoms per Å³ and w an element's weight, G(r) = Σ wᵢ·wⱼ·ρᵢⱼ(r)/(⟨w⟩²·r) − 4πr·ρ. Here ρ = 1/30.457. For X-rays w is taken as the atomic number, and for neutrons it is the natural element's scattering length in pymatgen's table. At 300 K, in 1/Å²:

| r (Å) | X-rays | neutrons |
| --- | --- | --- |
| 1.20 | −0.50 | −0.50 |
| 1.30 | −0.54 | −0.54 |
| 1.40 | −0.58 | −0.58 |
| 1.50 | −0.62 | −0.62 |
| 1.60 | −0.66 | −0.66 |
| 1.70 | −0.70 | −0.70 |
| 1.80 | −0.68 | −0.39 |
| 1.90 | −0.46 | 1.00 |
| 2.00 | −0.78 | −0.61 |
| 2.10 | −0.86 | −0.86 |
| 2.20 | −0.87 | −0.86 |
| 2.30 | −0.39 | −0.18 |
| 2.40 | 0.43 | 0.96 |
| 2.50 | −0.46 | −0.25 |
| 2.60 | −0.95 | −0.96 |
| 2.70 | −0.55 | −0.76 |
| 2.80 | 0.44 | −0.17 |
| 2.90 | 0.64 | −0.05 |
| 3.00 | −0.05 | −0.45 |
| 3.10 | −0.25 | −0.54 |
| 3.20 | 0.38 | 0.10 |
| 3.30 | 1.07 | 0.88 |
| 3.40 | 0.64 | 0.61 |
| 3.50 | 0.29 | 0.30 |
| 3.60 | 0.14 | 0.13 |
| 3.70 | 0.24 | 0.26 |
| 3.80 | 0.44 | 0.52 |
| 3.90 | 0.61 | 0.72 |
| 4.00 | 0.73 | 0.79 |
| 4.10 | 0.77 | 0.72 |
| 4.20 | 0.64 | 0.53 |
| 4.30 | 0.32 | 0.25 |
| 4.40 | 0.00 | −0.02 |
| 4.50 | −0.15 | −0.18 |
| 4.60 | −0.15 | −0.23 |
| 4.70 | −0.12 | −0.18 |
| 4.80 | −0.17 | −0.16 |
| 4.90 | −0.39 | −0.37 |
| 5.00 | −0.51 | −0.54 |
| 5.10 | −0.45 | −0.55 |
| 5.20 | −0.34 | −0.48 |
| 5.30 | −0.19 | −0.27 |
| 5.40 | −0.13 | −0.09 |
| 5.50 | −0.34 | −0.26 |
| 5.60 | −0.63 | −0.54 |
| 5.70 | −0.72 | −0.62 |
| 5.80 | −0.59 | −0.48 |
| 5.90 | −0.31 | −0.22 |
| 6.00 | 0.03 | 0.04 |
| 6.10 | 0.30 | 0.22 |
| 6.20 | 0.48 | 0.33 |
| 6.30 | 0.59 | 0.39 |
| 6.40 | 0.67 | 0.43 |
| 6.50 | 0.75 | 0.47 |
| 6.60 | 0.81 | 0.49 |
| 6.70 | 0.79 | 0.51 |
| 6.80 | 0.66 | 0.51 |
| 6.90 | 0.40 | 0.39 |
| 7.00 | 0.08 | 0.16 |
| 7.10 | −0.12 | −0.01 |
| 7.20 | −0.14 | −0.04 |
| 7.30 | −0.06 | −0.01 |
| 7.40 | 0.07 | 0.06 |
| 7.50 | 0.17 | 0.14 |
| 7.60 | 0.19 | 0.19 |
| 7.70 | 0.04 | 0.12 |
| 7.80 | −0.21 | −0.04 |
| 7.90 | −0.44 | −0.20 |
| 8.00 | −0.59 | −0.30 |

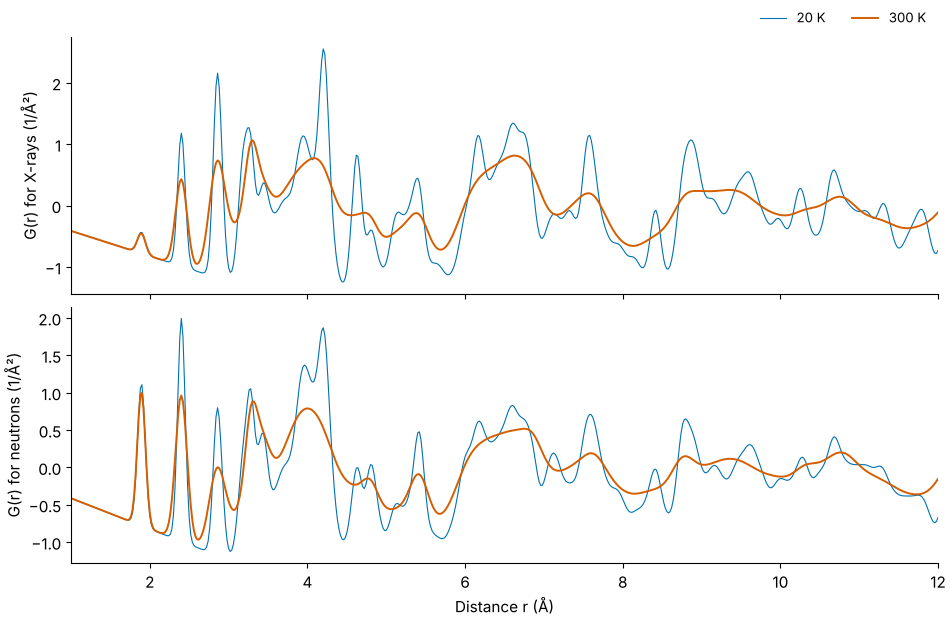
The reduced pair distribution function of S4 at 20 and 300 K, weighted for X-rays and for neutrons. The peaks' widths come from harmonic vibration alone, with no instrument's blur.

### Kinetic energies and isotopes

An atom's kinetic energy K is half of its share of every mode's energy, and its mean force constant is its mass times its mean square angular frequency. K exceeds the classical 3kT/2 by an amount that, when hot, goes as the force constant over the mass, so among one element's sites the stiffest draws the heavy isotopes most. Modes too soft to count elsewhere are given their classical energy here. For a nominal isotope one unit heavier than the element's mean mass m, whether or not it has one, ln β = (K/kT − 3/2)/(m + 1), to first order in the mass. For the first site below at 300 K that is (67.090/25.852 − 1.5)/(10.81 + 1) = 92.73×10⁻³. Between two phases at equilibrium the difference of their 1000 ln β is the vibrational part of the fractionation, per thousand. In the heaviest elements the nucleus's size matters more.

| Element | Atoms | Nearest neighbour (Å) | K at 20 K (meV) | K at 300 K | K at 600 K | Force constant (N/m) | 1000 ln β at 300 K | At 600 K |
| --- | --- | --- | --- | --- | --- | --- | --- | --- |
| B | 1 | 1.887 | 58.792 | 67.090 | 93.795 | 294 | 92.73 | 26.59 |
| B | 1 | 1.886 | 58.814 | 67.106 | 93.805 | 295 | 92.78 | 26.61 |
| B | 1 | 1.887 | 58.784 | 67.082 | 93.790 | 294 | 92.71 | 26.59 |
| B | 1 | 1.887 | 58.920 | 67.174 | 93.845 | 295 | 93.01 | 26.68 |
| B | 1 | 1.885 | 58.774 | 67.071 | 93.782 | 294 | 92.67 | 26.57 |
| B | 1 | 1.888 | 58.637 | 66.954 | 93.705 | 293 | 92.29 | 26.45 |
| Cu | 1 | 2.399 | 14.285 | 41.082 | 78.727 | 119 | 1.38 | 0.35 |
| Cu | 1 | 2.396 | 14.579 | 41.114 | 78.743 | 120 | 1.40 | 0.36 |
| Cu | 1 | 2.396 | 14.617 | 41.130 | 78.751 | 121 | 1.41 | 0.36 |
| Cu | 1 | 2.399 | 14.478 | 41.127 | 78.750 | 121 | 1.41 | 0.36 |
| Cu | 1 | 2.397 | 14.559 | 41.129 | 78.751 | 121 | 1.41 | 0.36 |
| Cu | 1 | 2.395 | 14.495 | 41.125 | 78.749 | 121 | 1.41 | 0.36 |
| Br | 1 | 1.901 | 10.281 | 40.547 | 78.497 | 122 | 0.85 | 0.23 |
| Br | 1 | 1.886 | 9.986 | 40.569 | 78.517 | 125 | 0.86 | 0.23 |
| Br | 1 | 1.899 | 10.229 | 40.543 | 78.496 | 122 | 0.84 | 0.22 |
| Br | 1 | 2.843 | 8.991 | 39.595 | 77.966 | 52 | 0.39 | 0.10 |
| Br | 1 | 2.396 | 10.717 | 40.050 | 78.198 | 82 | 0.61 | 0.15 |
| Br | 1 | 1.885 | 9.803 | 40.557 | 78.511 | 125 | 0.85 | 0.23 |
| Br | 1 | 1.899 | 10.219 | 40.544 | 78.496 | 122 | 0.84 | 0.22 |
| Br | 1 | 1.897 | 10.096 | 40.547 | 78.500 | 123 | 0.85 | 0.23 |
| Br | 1 | 2.849 | 9.042 | 39.599 | 77.969 | 52 | 0.39 | 0.10 |
| Br | 1 | 2.894 | 8.231 | 39.410 | 77.873 | 40 | 0.30 | 0.08 |
| Br | 1 | 2.399 | 10.678 | 40.033 | 78.190 | 81 | 0.60 | 0.15 |
| Br | 1 | 2.398 | 10.444 | 40.021 | 78.184 | 80 | 0.59 | 0.15 |
| Br | 1 | 2.396 | 10.798 | 40.076 | 78.212 | 83 | 0.62 | 0.16 |
| Br | 1 | 2.895 | 8.268 | 39.415 | 77.876 | 41 | 0.30 | 0.08 |
| Br | 1 | 1.900 | 10.348 | 40.564 | 78.507 | 124 | 0.85 | 0.23 |
| Br | 1 | 1.887 | 10.008 | 40.582 | 78.523 | 126 | 0.86 | 0.23 |
| Br | 1 | 1.898 | 10.188 | 40.566 | 78.510 | 124 | 0.86 | 0.23 |
| Br | 1 | 2.844 | 8.978 | 39.593 | 77.965 | 52 | 0.39 | 0.10 |
| Br | 1 | 2.397 | 10.774 | 40.065 | 78.206 | 83 | 0.62 | 0.16 |
| Br | 1 | 1.887 | 9.922 | 40.563 | 78.513 | 125 | 0.85 | 0.23 |
| Br | 1 | 1.898 | 10.309 | 40.563 | 78.507 | 124 | 0.85 | 0.23 |
| Br | 1 | 1.898 | 10.004 | 40.532 | 78.492 | 122 | 0.84 | 0.22 |
| Br | 1 | 2.842 | 9.014 | 39.598 | 77.968 | 52 | 0.39 | 0.10 |
| Br | 1 | 2.902 | 8.203 | 39.405 | 77.870 | 40 | 0.30 | 0.08 |
| Br | 1 | 2.399 | 10.477 | 40.039 | 78.193 | 81 | 0.60 | 0.15 |
| Br | 1 | 2.401 | 10.713 | 40.034 | 78.190 | 81 | 0.60 | 0.15 |
| Br | 1 | 2.399 | 10.816 | 40.060 | 78.204 | 82 | 0.61 | 0.15 |
| Br | 1 | 2.899 | 8.189 | 39.404 | 77.870 | 40 | 0.30 | 0.08 |
| Br | 1 | 1.901 | 10.355 | 40.551 | 78.500 | 123 | 0.85 | 0.23 |
| Br | 1 | 1.888 | 9.848 | 40.545 | 78.503 | 124 | 0.84 | 0.23 |
| Br | 1 | 1.898 | 9.945 | 40.527 | 78.490 | 122 | 0.84 | 0.22 |
| Br | 1 | 2.845 | 9.024 | 39.599 | 77.968 | 52 | 0.39 | 0.10 |
| Br | 1 | 2.399 | 10.715 | 40.049 | 78.198 | 82 | 0.61 | 0.15 |
| Br | 1 | 1.887 | 9.938 | 40.562 | 78.513 | 125 | 0.85 | 0.23 |
| Br | 1 | 1.903 | 10.431 | 40.558 | 78.502 | 123 | 0.85 | 0.23 |
| Br | 1 | 1.899 | 10.117 | 40.542 | 78.496 | 122 | 0.84 | 0.22 |
| Br | 1 | 2.846 | 8.905 | 39.579 | 77.959 | 51 | 0.38 | 0.10 |
| Br | 1 | 2.896 | 8.269 | 39.416 | 77.876 | 41 | 0.30 | 0.08 |
| Br | 1 | 2.398 | 10.479 | 40.023 | 78.185 | 80 | 0.60 | 0.15 |
| Br | 1 | 2.395 | 10.671 | 40.057 | 78.202 | 82 | 0.61 | 0.15 |
| Br | 1 | 2.396 | 10.788 | 40.056 | 78.201 | 82 | 0.61 | 0.15 |
| Br | 1 | 2.897 | 8.193 | 39.404 | 77.870 | 40 | 0.30 | 0.08 |
| Pb | 1 | 2.849 | 6.137 | 39.183 | 77.759 | 67 | 0.08 | 0.02 |
| Pb | 1 | 2.843 | 6.176 | 39.188 | 77.762 | 68 | 0.08 | 0.02 |
| Pb | 1 | 2.842 | 6.083 | 39.177 | 77.756 | 66 | 0.07 | 0.02 |
| Pb | 1 | 2.844 | 6.146 | 39.185 | 77.760 | 67 | 0.08 | 0.02 |
| Pb | 1 | 2.846 | 6.123 | 39.182 | 77.759 | 67 | 0.08 | 0.02 |
| Pb | 1 | 2.845 | 6.111 | 39.180 | 77.758 | 66 | 0.07 | 0.02 |

## Limits

As a test, six supercells were drawn from the harmonic phonons' own distribution of displacements, with zero-point motion. This is the rms force that the harmonic constants miss in them, as a share of the whole, at the first of 100, 300 and 600 K where it passes 40%. The test's supercell is smaller than the phonons', and has harmonic constants of its own. A large share need not shift an element's mean frequency much.

| T (K) | All atoms of S4 | B | Cu | Br | Pb |
| --- | --- | --- | --- | --- | --- |
| 300 | 61% | 30% | 82% | 64% | 36% |

The motion is harmonic, so the peaks are symmetric. These values have no error bar of their own. With the force constants interpolated between the supercell's own wave vectors, S4 has imaginary modes down to 0.32i THz, which are left out of any sum that meets them. At q = (0, 1/9, 1/3) in the conventional cell's reciprocal axes, interpolation gives 0.32i THz, and a supercell that holds that wave vector gives 0.09 THz. So that mode is an artefact of the interpolation. False softness tends to overstate the atoms' thermal motion, and makes other values that hang on the lowest modes less sure. The potential has no spins, so magnetic order, its heat capacity and its coupling to the lattice are left out. In S4 61% of the rms force at 300 K isn't harmonic, so its values at that temperature and above are rough. No separate long-range electric term is added to the phonons, so the splitting of longitudinal from transverse optical modes is missing at Γ and rough near it. Neutrons are strongly absorbed by natural B, and that absorption is left out.
